# Carrier masses: Ce3Sc5Al8O24, polymorph F1

The bands are VASP's, in r²SCAN, with a Hubbard U where the polymorph has one.

The nominal charges in Ce3Sc5Al8O24 are Ce +3, Sc +3, Al +3 and O -2.

## Carrier masses of Ce3Sc5Al8O24 (F1)

The values are those of state S1, which stands for the polymorph.

### The bands

The cell, in Å, is the one relaxed in r²SCAN+rVV10, with 40 atoms. Tensors below are in its Cartesian frame, directions in square brackets are the nearest short multiples of its vectors, within 8°, and k-points are fractions of its reciprocal vectors.

```
    6.7301     0.0000     0.0000
   -0.2803     7.8575     0.0000
   -1.7286    -1.9740     9.0491
```

The density was found in r²SCAN+U without spin–orbit coupling, in VASP, with plane waves to 500 eV on a 4×4×3 mesh. rVV10, which serves the forces, is left out. The density didn't settle in the first tries, of 100 and 200 steps, which the time below includes. The energy was then minimised directly in 95 steps, and the iterations shown are a restart from those orbitals. U − J is 4.3 eV on Ce f, as fixed by matching HSE06's gap in this compound. The moments were started opposed, as in the lowest of the calculated orders, and the cell ended with 1.0 μB. That state is kept at every temperature. That parts the two spins' edges by 182 meV for holes and 2 meV for electrons. Once heat disorders the moments both spins would count alike, which can double a band's effective density of states and add up to (k/e) ln 2 to the size of its Seebeck coefficient.

VASP printed these iterations, with the energy, its change and the residuals:

```
       N       E                     dE             d eps       ncg     rms          rms(c)
DAV:   1    -0.501131734371E+03   -0.50113E+03   -0.94225E-04 23580   0.166E-01    0.237E-02
DAV:   2    -0.501131744727E+03   -0.10356E-04   -0.96423E-05 18210   0.766E-02    0.224E-02
DAV:   3    -0.501131750165E+03   -0.54378E-05   -0.27616E-05 16900   0.471E-02    0.206E-02
DAV:   4    -0.501131770298E+03   -0.20133E-04   -0.19336E-05 16690   0.625E-02    0.116E-02
DAV:   5    -0.501131775341E+03   -0.50421E-05   -0.27631E-05 16820   0.356E-02
   1 F= -.50113178E+03 E0= -.50113178E+03  d E =-.240453E-10  mag=     1.0000
```

Transport needs the bands' slopes within a few kT of each edge, which a uniform mesh smooths over where a valley is narrow. So the levels were found on a 6×6×6 mesh. No band bends sharply enough near an edge to need a finer spacing there. The mesh has 112 distinct k-points. 3 valence and 19 conduction levels come within 1.2 eV of the edges, and BoltzTraP2 fitted each by a Fourier series that reaches 100 Å in real space. The density, the levels and the fit took 9201 s on 60 CPUs (AMD EPYC).

These are the levels in eV that VASP returned at those k-points, beginning with the nearest to either edge. V1 is the highest valence level and C1 the lowest conduction level.

| k | V3 | V2 | V1 | C1 | C2 | C3 |
| --- | --- | --- | --- | --- | --- | --- |
| (0.5, 0.5, 0.5) | 5.6350 | 5.6694 | 5.8252 | 9.1332 | 9.1354 | 9.3196 |
| (0.5, 0, 0) | 5.6428 | 5.6646 | 5.8270 | 9.1481 | 9.1495 | 9.3921 |
| (0.333, 0, 0) | 5.6434 | 5.6653 | 5.8268 | 9.1476 | 9.1491 | 9.3698 |
| (0.333, 0, 0.167) | 5.6432 | 5.6652 | 5.8268 | 9.1477 | 9.1489 | 9.3656 |
| (0, 0, 0.5) | 5.6450 | 5.6678 | 5.8267 | 9.1470 | 9.1476 | 9.2859 |
| (0.5, 0, 0.167) | 5.6427 | 5.6645 | 5.8267 | 9.1476 | 9.1489 | 9.3932 |
| (0, 0, 0.333) | 5.6451 | 5.6678 | 5.8266 | 9.1459 | 9.1467 | 9.2864 |
| (0.167, 0, 0.167) | 5.6444 | 5.6667 | 5.8266 | 9.1458 | 9.1471 | 9.3137 |
| (0.167, 0, 0.333) | 5.6443 | 5.6667 | 5.8266 | 9.1470 | 9.1478 | 9.3130 |
| (0, 0, 0.167) | 5.6451 | 5.6677 | 5.8265 | 9.1437 | 9.1451 | 9.2872 |
| (0.167, 0, 0) | 5.6445 | 5.6668 | 5.8265 | 9.1450 | 9.1466 | 9.3169 |
| (0.167, 0, 0.5) | 5.6443 | 5.6668 | 5.8265 | 9.1472 | 9.1478 | 9.3148 |
| (0.333, 0, −0.167) | 5.6433 | 5.6653 | 5.8265 | 9.1473 | 9.1485 | 9.3739 |
| (0.5, 0.167, 0) | 5.6408 | 5.6658 | 5.8265 | 9.1474 | 9.1489 | 9.3825 |
| (0.5, 0.167, −0.167) | 5.6408 | 5.6660 | 5.8265 | 9.1455 | 9.1472 | 9.3768 |
| (0, 0, 0) | 5.6451 | 5.6677 | 5.8264 | 9.1426 | 9.1442 | 9.2879 |
| (0.167, 0, −0.167) | 5.6445 | 5.6669 | 5.8264 | 9.1456 | 9.1468 | 9.3189 |
| (0.167, −0.167, 0.333) | 5.6422 | 5.6684 | 5.8264 | 9.1423 | 9.1438 | 9.2910 |
| (0.333, 0, 0.333) | 5.6430 | 5.6651 | 5.8264 | 9.1473 | 9.1483 | 9.3662 |
| (0.333, 0.167, 0) | 5.6413 | 5.6663 | 5.8264 | 9.1475 | 9.1488 | 9.3734 |
| (0.333, −0.167, 0.167) | 5.6412 | 5.6667 | 5.8264 | 9.1448 | 9.1468 | 9.3428 |
| (0, 0.167, 0.333) | 5.6428 | 5.6688 | 5.8263 | 9.1468 | 9.1473 | 9.2854 |
| (0, 0.167, 0.5) | 5.6427 | 5.6690 | 5.8263 | 9.1444 | 9.1447 | 9.2776 |
| (0.167, 0, −0.333) | 5.6444 | 5.6669 | 5.8263 | 9.1465 | 9.1472 | 9.3175 |
| (0.167, −0.167, 0.5) | 5.6422 | 5.6683 | 5.8263 | 9.1443 | 9.1454 | 9.2934 |
| (0.333, 0.167, −0.167) | 5.6413 | 5.6665 | 5.8263 | 9.1459 | 9.1469 | 9.3720 |
| (0.333, −0.167, 0) | 5.6412 | 5.6666 | 5.8263 | 9.1469 | 9.1484 | 9.3526 |
| (0, 0.167, −0.333) | 5.6427 | 5.6691 | 5.8262 | 9.1418 | 9.1425 | 9.2781 |
| (0.167, 0.167, 0.167) | 5.6422 | 5.6675 | 5.8262 | 9.1475 | 9.1484 | 9.3257 |
| (0.167, −0.167, 0.167) | 5.6422 | 5.6682 | 5.8262 | 9.1429 | 9.1446 | 9.2980 |
| (0.333, 0.167, 0.167) | 5.6411 | 5.6660 | 5.8262 | 9.1480 | 9.1491 | 9.3716 |
| (0.333, −0.167, 0.333) | 5.6411 | 5.6668 | 5.8262 | 9.1434 | 9.1452 | 9.3377 |
| (0.5, 0, 0.333) | 5.6424 | 5.6643 | 5.8262 | 9.1467 | 9.1479 | 9.3948 |
| (0.5, 0.167, 0.167) | 5.6406 | 5.6655 | 5.8262 | 9.1474 | 9.1487 | 9.3842 |
| (0, 0.167, 0.167) | 5.6428 | 5.6687 | 5.8261 | 9.1465 | 9.1474 | 9.2925 |
| (0.167, 0.167, 0) | 5.6423 | 5.6677 | 5.8261 | 9.1462 | 9.1471 | 9.3276 |
| (0.167, 0.167, 0.333) | 5.6420 | 5.6675 | 5.8261 | 9.1471 | 9.1476 | 9.3197 |
| (0.167, −0.167, −0.333) | 5.6422 | 5.6682 | 5.8261 | 9.1465 | 9.1473 | 9.3037 |
| (0.333, 0, 0.5) | 5.6429 | 5.6650 | 5.8261 | 9.1469 | 9.1478 | 9.3704 |
| (0.333, 0, −0.333) | 5.6431 | 5.6651 | 5.8261 | 9.1469 | 9.1478 | 9.3740 |
| (0.5, 0.167, −0.333) | 5.6406 | 5.6659 | 5.8261 | 9.1437 | 9.1454 | 9.3733 |
| (0, 0.167, −0.167) | 5.6427 | 5.6689 | 5.8260 | 9.1420 | 9.1431 | 9.2850 |
| (0.167, 0.167, 0.5) | 5.6420 | 5.6678 | 5.8260 | 9.1450 | 9.1452 | 9.3161 |
| (0.167, 0.167, −0.333) | 5.6421 | 5.6680 | 5.8260 | 9.1437 | 9.1440 | 9.3194 |
| (0.167, 0.167, −0.167) | 5.6423 | 5.6679 | 5.8260 | 9.1444 | 9.1451 | 9.3248 |
| (0.167, −0.167, 0) | 5.6422 | 5.6681 | 5.8260 | 9.1451 | 9.1467 | 9.3070 |
| (0.167, −0.167, −0.167) | 5.6422 | 5.6681 | 5.8260 | 9.1467 | 9.1478 | 9.3102 |
| (0.333, 0.167, −0.333) | 5.6411 | 5.6663 | 5.8260 | 9.1442 | 9.1451 | 9.3687 |
| (0.333, −0.167, 0.5) | 5.6410 | 5.6666 | 5.8260 | 9.1441 | 9.1454 | 9.3424 |
| (0.333, −0.167, −0.167) | 5.6411 | 5.6665 | 5.8260 | 9.1472 | 9.1486 | 9.3571 |
| (0, 0.167, 0) | 5.6428 | 5.6687 | 5.8259 | 9.1441 | 9.1454 | 9.2916 |
| (0.333, 0.167, 0.333) | 5.6408 | 5.6658 | 5.8259 | 9.1466 | 9.1475 | 9.3684 |
| (0.333, −0.167, −0.333) | 5.6410 | 5.6665 | 5.8259 | 9.1458 | 9.1470 | 9.3514 |
| (0.5, 0, 0.5) | 5.6423 | 5.6642 | 5.8259 | 9.1464 | 9.1474 | 9.3959 |
| (0.333, 0.167, 0.5) | 5.6408 | 5.6660 | 5.8258 | 9.1446 | 9.1454 | 9.3665 |
| (0.5, 0.167, 0.333) | 5.6404 | 5.6654 | 5.8258 | 9.1456 | 9.1468 | 9.3806 |
| (0.5, 0.167, 0.5) | 5.6403 | 5.6656 | 5.8258 | 9.1436 | 9.1450 | 9.3749 |
| (0.167, −0.333, 0.5) | 5.6381 | 5.6708 | 5.8257 | 9.1381 | 9.1390 | 9.2770 |
| (0, 0.333, 0.5) | 5.6383 | 5.6714 | 5.8256 | 9.1392 | 9.1393 | 9.2675 |
| (0.167, −0.333, 0.333) | 5.6379 | 5.6707 | 5.8256 | 9.1385 | 9.1396 | 9.2810 |
| (0.167, −0.333, −0.333) | 5.6382 | 5.6706 | 5.8256 | 9.1427 | 9.1435 | 9.2856 |
| (0.333, −0.333, 0.333) | 5.6372 | 5.6691 | 5.8256 | 9.1382 | 9.1403 | 9.3143 |
| (0.333, −0.333, 0.5) | 5.6373 | 5.6692 | 5.8256 | 9.1371 | 9.1390 | 9.3117 |
| (0.5, 0.333, −0.333) | 5.6369 | 5.6683 | 5.8256 | 9.1383 | 9.1404 | 9.3407 |
| (0.5, 0.333, −0.167) | 5.6369 | 5.6682 | 5.8256 | 9.1430 | 9.1449 | 9.3505 |
| (0, 0.333, 0.333) | 5.6384 | 5.6712 | 5.8255 | 9.1443 | 9.1443 | 9.2742 |
| (0.333, 0.333, −0.333) | 5.6373 | 5.6689 | 5.8255 | 9.1401 | 9.1412 | 9.3413 |
| (0.333, 0.333, −0.167) | 5.6374 | 5.6689 | 5.8255 | 9.1439 | 9.1451 | 9.3505 |
| (0.333, −0.333, 0.167) | 5.6371 | 5.6689 | 5.8255 | 9.1432 | 9.1451 | 9.3264 |
| (0, 0.333, −0.333) | 5.6383 | 5.6713 | 5.8254 | 9.1394 | 9.1395 | 9.2735 |
| (0.167, 0.333, 0.333) | 5.6378 | 5.6699 | 5.8254 | 9.1445 | 9.1448 | 9.3040 |
| (0.167, 0.333, 0.5) | 5.6378 | 5.6702 | 5.8254 | 9.1407 | 9.1407 | 9.3003 |
| (0.167, 0.333, −0.333) | 5.6380 | 5.6704 | 5.8254 | 9.1409 | 9.1410 | 9.3071 |
| (0.333, 0.333, 0) | 5.6373 | 5.6685 | 5.8254 | 9.1472 | 9.1484 | 9.3557 |
| (0.333, 0.333, 0.5) | 5.6370 | 5.6686 | 5.8254 | 9.1394 | 9.1405 | 9.3358 |
| (0.333, −0.333, −0.333) | 5.6372 | 5.6690 | 5.8254 | 9.1408 | 9.1424 | 9.3206 |
| (0.5, 0.333, 0) | 5.6368 | 5.6679 | 5.8254 | 9.1464 | 9.1481 | 9.3589 |
| (0.5, 0.333, 0.5) | 5.6367 | 5.6682 | 5.8254 | 9.1371 | 9.1391 | 9.3373 |
| (0.333, 0.5, 0.5) | 5.6354 | 5.6701 | 5.8253 | 9.1349 | 9.1364 | 9.3100 |
| (0.167, 0.333, 0.167) | 5.6380 | 5.6698 | 5.8253 | 9.1481 | 9.1486 | 9.3164 |
| (0.167, 0.333, −0.167) | 5.6382 | 5.6703 | 5.8253 | 9.1446 | 9.1448 | 9.3177 |
| (0.167, 0.5, 0.5) | 5.6360 | 5.6717 | 5.8253 | 9.1370 | 9.1371 | 9.2822 |
| (0.167, −0.333, 0.167) | 5.6378 | 5.6704 | 5.8253 | 9.1433 | 9.1446 | 9.2937 |
| (0.333, 0.333, 0.167) | 5.6370 | 5.6682 | 5.8253 | 9.1469 | 9.1481 | 9.3507 |
| (0.333, 0.333, 0.333) | 5.6369 | 5.6682 | 5.8253 | 9.1429 | 9.1440 | 9.3403 |
| (0.333, −0.333, 0) | 5.6371 | 5.6687 | 5.8253 | 9.1465 | 9.1482 | 9.3366 |
| (0.333, −0.333, −0.167) | 5.6371 | 5.6688 | 5.8253 | 9.1454 | 9.1469 | 9.3338 |
| (0.5, 0.333, 0.167) | 5.6366 | 5.6677 | 5.8253 | 9.1452 | 9.1468 | 9.3555 |
| (0.5, 0.333, 0.333) | 5.6366 | 5.6679 | 5.8253 | 9.1407 | 9.1424 | 9.3437 |
| (0, 0.333, 0.167) | 5.6385 | 5.6710 | 5.8252 | 9.1479 | 9.1482 | 9.2885 |
| (0, 0.5, 0.5) | 5.6362 | 5.6725 | 5.8252 | 9.1367 | 9.1377 | 9.2652 |
| (0.167, 0.333, 0) | 5.6381 | 5.6700 | 5.8252 | 9.1478 | 9.1485 | 9.3232 |
| (0.167, 0.5, −0.333) | 5.6362 | 5.6717 | 5.8252 | 9.1401 | 9.1402 | 9.2890 |
| (0.167, −0.333, −0.167) | 5.6381 | 5.6704 | 5.8252 | 9.1468 | 9.1477 | 9.3003 |
| (0.333, 0.5, 0.333) | 5.6352 | 5.6699 | 5.8252 | 9.1385 | 9.1402 | 9.3150 |
| (0.333, 0.5, −0.333) | 5.6355 | 5.6702 | 5.8252 | 9.1377 | 9.1392 | 9.3163 |
| (0, 0.333, −0.167) | 5.6383 | 5.6711 | 5.8251 | 9.1439 | 9.1442 | 9.2854 |
| (0.167, 0.5, 0.333) | 5.6358 | 5.6714 | 5.8251 | 9.1409 | 9.1411 | 9.2868 |
| (0.167, −0.333, 0) | 5.6379 | 5.6703 | 5.8251 | 9.1472 | 9.1483 | 9.3040 |
| (0.5, 0.5, 0.333) | 5.6350 | 5.6693 | 5.8251 | 9.1364 | 9.1386 | 9.3253 |
| (0, 0.333, 0) | 5.6384 | 5.6710 | 5.8250 | 9.1474 | 9.1479 | 9.2942 |
| (0, 0.5, 0.333) | 5.6363 | 5.6724 | 5.8250 | 9.1406 | 9.1411 | 9.2704 |
| (0.333, 0.5, −0.167) | 5.6354 | 5.6700 | 5.8250 | 9.1437 | 9.1451 | 9.3294 |
| (0.5, 0.5, 0.167) | 5.6349 | 5.6691 | 5.8250 | 9.1429 | 9.1448 | 9.3386 |
| (0.167, 0.5, −0.167) | 5.6362 | 5.6716 | 5.8249 | 9.1458 | 9.1461 | 9.3027 |
| (0.333, 0.5, 0) | 5.6352 | 5.6697 | 5.8249 | 9.1470 | 9.1485 | 9.3361 |
| (0.333, 0.5, 0.167) | 5.6351 | 5.6696 | 5.8249 | 9.1447 | 9.1463 | 9.3281 |
| (0.5, 0.5, 0) | 5.6348 | 5.6690 | 5.8249 | 9.1461 | 9.1479 | 9.3464 |
| (0.167, 0.5, 0.167) | 5.6358 | 5.6712 | 5.8248 | 9.1468 | 9.1473 | 9.3000 |
| (0, 0.5, 0.167) | 5.6364 | 5.6722 | 5.8247 | 9.1470 | 9.1470 | 9.2839 |
| (0.167, 0.5, 0) | 5.6360 | 5.6713 | 5.8247 | 9.1487 | 9.1494 | 9.3093 |
| (0, 0.5, 0) | 5.6365 | 5.6721 | 5.8246 | 9.1493 | 9.1496 | 9.2928 |

BoltzTraP2 returned 5.8270 eV for the valence band's top and 9.1332 eV for the conduction band's bottom. Their difference is a gap of 3.306 eV, against 0.899 eV in the run that relaxed the cell, which had rVV10 and other settings, and no Hubbard term. The gap is left as it is, with no hybrid's correction.

A series can swing between its points, so 40 further k-points beside the edges were calculated and kept out of the fit:

| k | V1 calculated | V1 fitted | C1 calculated | C1 fitted |
| --- | --- | --- | --- | --- |
| (0.005, −0.012, 0.159) | 5.8265 | 5.8265 | 9.1434 | 9.1434 |
| (−0.026, −0.009, 0.185) | 5.8264 | 5.8265 | 9.1438 | 9.1438 |
| (−0.016, 0.032, 0.12) | 5.8264 | 5.8264 | 9.1437 | 9.1437 |
| (−0.068, 0.059, 0.205) | 5.8264 | 5.8264 | 9.1454 | 9.1454 |
| (0.005, −0.012, 0.326) | 5.8266 | 5.8266 | 9.1456 | 9.1456 |
| (−0.026, −0.009, 0.352) | 5.8266 | 5.8266 | 9.1459 | 9.1459 |
| (−0.016, 0.032, 0.286) | 5.8266 | 5.8266 | 9.1460 | 9.1459 |
| (−0.068, 0.059, 0.371) | 5.8266 | 5.8265 | 9.1469 | 9.1469 |
| (0.005, −0.012, 0.493) | 5.8267 | 5.8267 | 9.1470 | 9.1470 |
| (−0.026, −0.009, −0.481) | 5.8267 | 5.8267 | 9.1469 | 9.1470 |
| (−0.016, 0.032, 0.453) | 5.8267 | 5.8267 | 9.1470 | 9.1470 |
| (−0.068, 0.059, −0.462) | 5.8267 | 5.8266 | 9.1464 | 9.1464 |
| (0.005, 0.488, 0.493) | 5.8252 | 5.8252 | 9.1368 | 9.1367 |
| (−0.026, 0.491, −0.481) | 5.8252 | 5.8252 | 9.1368 | 9.1368 |
| (−0.016, −0.468, 0.453) | 5.8252 | 5.8252 | 9.1370 | 9.1370 |
| (−0.068, −0.441, −0.462) | 5.8252 | 5.8252 | 9.1379 | 9.1380 |
| (0.171, −0.012, −0.007) | 5.8265 | 5.8265 | 9.1451 | 9.1451 |
| (0.14, −0.009, 0.019) | 5.8265 | 5.8265 | 9.1445 | 9.1444 |
| (0.15, 0.032, −0.047) | 5.8264 | 5.8264 | 9.1448 | 9.1447 |
| (0.099, 0.059, 0.038) | 5.8264 | 5.8264 | 9.1443 | 9.1443 |
| (0.171, −0.012, 0.159) | 5.8266 | 5.8266 | 9.1456 | 9.1456 |
| (0.14, −0.009, 0.185) | 5.8266 | 5.8266 | 9.1453 | 9.1454 |
| (0.15, 0.032, 0.12) | 5.8266 | 5.8265 | 9.1456 | 9.1456 |
| (0.099, 0.059, 0.205) | 5.8265 | 5.8265 | 9.1460 | 9.1461 |
| (0.171, 0.488, 0.493) | 5.8253 | 5.8253 | 9.1372 | 9.1372 |
| (0.14, 0.491, −0.481) | 5.8253 | 5.8253 | 9.1372 | 9.1371 |
| (0.15, −0.468, 0.453) | 5.8253 | 5.8253 | 9.1370 | 9.1371 |
| (0.099, −0.441, −0.462) | 5.8253 | 5.8253 | 9.1373 | 9.1374 |
| (0.338, 0.488, 0.493) | 5.8253 | 5.8253 | 9.1348 | 9.1350 |
| (0.307, 0.491, −0.481) | 5.8253 | 5.8253 | 9.1353 | 9.1354 |
| (0.317, −0.468, 0.453) | 5.8253 | 5.8253 | 9.1352 | 9.1352 |
| (0.265, −0.441, −0.462) | 5.8254 | 5.8254 | 9.1358 | 9.1359 |
| (−0.495, 0.488, 0.326) | 5.8251 | 5.8251 | 9.1368 | 9.1368 |
| (0.474, 0.491, 0.352) | 5.8251 | 5.8251 | 9.1361 | 9.1360 |
| (0.484, −0.468, 0.286) | 5.8251 | 5.8251 | 9.1380 | 9.1380 |
| (0.432, −0.441, 0.371) | 5.8253 | 5.8253 | 9.1355 | 9.1354 |
| (−0.495, 0.488, 0.493) | 5.8252 | 5.8252 | 9.1332 | 9.1332 |
| (0.474, 0.491, −0.481) | 5.8252 | 5.8252 | 9.1332 | 9.1333 |
| (0.484, −0.468, 0.453) | 5.8252 | 5.8252 | 9.1334 | 9.1335 |
| (0.432, −0.441, −0.462) | 5.8253 | 5.8252 | 9.1339 | 9.1341 |

Over all the bands, weighted by how near each level is to its edge, the root mean square miss is 0.1 meV. The series doesn't overshoot the calculated edges.

### Valleys and band edges

A valley is a minimum of a band's distance from the gap. Minima with a barrier of under 15 meV between them count as one valley, which is placed at a point of symmetry if it holds one, and its depth is that of its lowest point. These lie within 0.3 eV of their edge. Copies are those that symmetry makes, less any that are joined in that way, and more copies or bands hold more carriers at the same energy. Each band here holds one electron to a cell, since the two spins are counted apart.

| Carriers | k | Depth (eV) | Copies | Bands |
| --- | --- | --- | --- | --- |
| holes | (0.5, 0, 0) | 0.000 | 1 | 1 |
| holes | (0, 0.5, 0.5) | 0.154 | 1 | 1 |
| holes | (0, 0, 0) | 0.182 | 1 | 1 |
| electrons | (0.5, 0.5, 0.5) | 0.000 | 1 | 2 |
| electrons | (0, 0.5, 0.5) | 0.131 | 1 | 2 |

The highest valence band is 0.00 eV wide among the calculated points, and the lowest conduction band 0.02 eV.

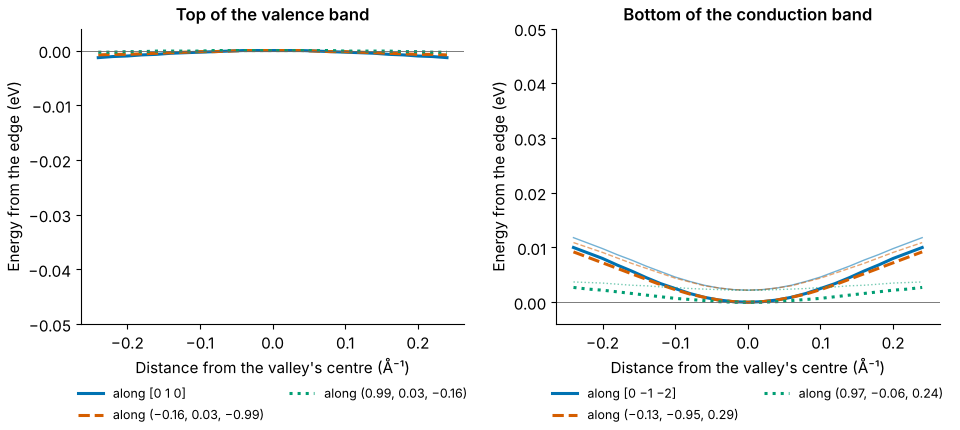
The interpolated bands of Ce3Sc5Al8O24 (F1) near each edge, in r²SCAN+U, along the three principal axes of that side's conductivity. Thick lines are the band at the edge, and thin ones any of the next three that come into view. The two panels have their own scales.

The band at the holes' edge, in eV from that edge, through k = (0.5, 0, 0):

| Distance (Å⁻¹) | Along [0 1 0] | Along (−0.16, 0.03, −0.99) | Along (0.99, 0.03, −0.16) |
| --- | --- | --- | --- |
| −0.24 | −0.0013 | −0.0008 | −0.0003 |
| −0.22 | −0.0011 | −0.0007 | −0.0003 |
| −0.20 | −0.0010 | −0.0007 | −0.0002 |
| −0.18 | −0.0008 | −0.0006 | −0.0002 |
| −0.16 | −0.0007 | −0.0005 | −0.0001 |
| −0.14 | −0.0005 | −0.0004 | −0.0001 |
| −0.12 | −0.0004 | −0.0003 | −0.0001 |
| −0.10 | −0.0003 | −0.0002 | −0.0001 |
| −0.08 | −0.0002 | −0.0002 | 0.0000 |
| −0.06 | −0.0001 | −0.0001 | 0.0000 |
| −0.04 | 0.0000 | 0.0000 | 0.0000 |
| −0.02 | 0.0000 | 0.0000 | 0.0000 |
| 0.00 | 0.0000 | 0.0000 | 0.0000 |
| 0.02 | 0.0000 | 0.0000 | 0.0000 |
| 0.04 | 0.0000 | 0.0000 | 0.0000 |
| 0.06 | −0.0001 | −0.0001 | 0.0000 |
| 0.08 | −0.0002 | −0.0002 | 0.0000 |
| 0.10 | −0.0003 | −0.0002 | −0.0001 |
| 0.12 | −0.0004 | −0.0003 | −0.0001 |
| 0.14 | −0.0005 | −0.0004 | −0.0001 |
| 0.16 | −0.0007 | −0.0005 | −0.0001 |
| 0.18 | −0.0008 | −0.0006 | −0.0002 |
| 0.20 | −0.0010 | −0.0007 | −0.0002 |
| 0.22 | −0.0011 | −0.0007 | −0.0003 |
| 0.24 | −0.0013 | −0.0008 | −0.0003 |

Its rise is its mean move away from the gap at ±0.04 Å⁻¹, and a parabola has m/mₑ = 3.81 eV Å² × k² over that rise. These masses are the fitted series' at this one point, and the next section's average over all the warm carriers.

| Along | Rise (meV) | Mass (mₑ) |
| --- | --- | --- |
| [0 1 0] | 0.00 | flat |
| (−0.16, 0.03, −0.99) | 0.00 | flat |
| (0.99, 0.03, −0.16) | 0.00 | flat |

The band at the electrons' edge, in eV from that edge, through k = (0.5, 0.5, 0.5):

| Distance (Å⁻¹) | Along [0 −1 −2] | Along (−0.13, −0.95, 0.29) | Along (0.97, −0.06, 0.24) |
| --- | --- | --- | --- |
| −0.24 | 0.0100 | 0.0092 | 0.0027 |
| −0.22 | 0.0090 | 0.0082 | 0.0024 |
| −0.20 | 0.0080 | 0.0072 | 0.0022 |
| −0.18 | 0.0068 | 0.0062 | 0.0019 |
| −0.16 | 0.0057 | 0.0052 | 0.0016 |
| −0.14 | 0.0045 | 0.0042 | 0.0013 |
| −0.12 | 0.0034 | 0.0032 | 0.0010 |
| −0.10 | 0.0025 | 0.0023 | 0.0007 |
| −0.08 | 0.0016 | 0.0015 | 0.0005 |
| −0.06 | 0.0009 | 0.0009 | 0.0003 |
| −0.04 | 0.0004 | 0.0004 | 0.0001 |
| −0.02 | 0.0001 | 0.0001 | 0.0000 |
| 0.00 | 0.0000 | 0.0000 | 0.0000 |
| 0.02 | 0.0001 | 0.0001 | 0.0000 |
| 0.04 | 0.0004 | 0.0004 | 0.0001 |
| 0.06 | 0.0009 | 0.0009 | 0.0003 |
| 0.08 | 0.0016 | 0.0015 | 0.0005 |
| 0.10 | 0.0025 | 0.0023 | 0.0007 |
| 0.12 | 0.0034 | 0.0032 | 0.0010 |
| 0.14 | 0.0045 | 0.0042 | 0.0013 |
| 0.16 | 0.0057 | 0.0052 | 0.0016 |
| 0.18 | 0.0068 | 0.0062 | 0.0019 |
| 0.20 | 0.0080 | 0.0072 | 0.0022 |
| 0.22 | 0.0090 | 0.0082 | 0.0024 |
| 0.24 | 0.0100 | 0.0092 | 0.0027 |

Its rises and masses are found in the same way.

| Along | Rise (meV) | Mass (mₑ) |
| --- | --- | --- |
| [0 −1 −2] | 0.40 | 15 |
| (−0.13, −0.95, 0.29) | 0.40 | 15 |
| (0.97, −0.06, 0.24) | 0.10 | flat |

### Effective masses

The mass that counts for conduction averages over every valley and band that the carriers occupy. With one time τ between collisions, σ = ne²τ/m, so the calculated σ/τ and n give the tensor 1/m without any knowledge of τ.

For holes at 300 K, BoltzTraP2 returned these densities and conductivities, with σ/τ in 10¹⁶ S/(m s):

| Fermi level into the band (eV) | Holes per cm³ | xx | xy | xz | yy | yz | zz |
| --- | --- | --- | --- | --- | --- | --- | --- |
| −0.310 | 1.24×10¹⁶ | 0.0000 | 0.0000 | 0.0000 | 0.0000 | 0.0000 | 0.0000 |
| −0.290 | 2.69×10¹⁶ | 0.0000 | 0.0000 | 0.0000 | 0.0000 | 0.0000 | 0.0000 |
| −0.270 | 5.83×10¹⁶ | 0.0000 | 0.0000 | 0.0000 | 0.0000 | 0.0000 | 0.0000 |
| −0.250 | 1.26×10¹⁷ | 0.0000 | 0.0000 | 0.0000 | 0.0000 | 0.0000 | 0.0000 |
| −0.230 | 2.74×10¹⁷ | 0.0000 | 0.0000 | 0.0000 | 0.0001 | 0.0000 | 0.0000 |
| −0.210 | 5.93×10¹⁷ | 0.0000 | 0.0000 | 0.0000 | 0.0002 | 0.0000 | 0.0000 |
| −0.190 | 1.29×10¹⁸ | 0.0000 | 0.0000 | 0.0000 | 0.0003 | 0.0000 | 0.0001 |
| −0.170 | 2.78×10¹⁸ | 0.0000 | 0.0000 | 0.0000 | 0.0007 | 0.0000 | 0.0001 |
| −0.150 | 6.03×10¹⁸ | 0.0001 | 0.0000 | 0.0000 | 0.0016 | 0.0000 | 0.0002 |
| −0.130 | 1.30×10¹⁹ | 0.0002 | −0.0001 | 0.0001 | 0.0034 | 0.0001 | 0.0005 |
| −0.110 | 2.80×10¹⁹ | 0.0004 | −0.0002 | 0.0001 | 0.0073 | 0.0002 | 0.0011 |
| −0.090 | 5.98×10¹⁹ | 0.0009 | −0.0004 | 0.0002 | 0.0154 | 0.0004 | 0.0024 |

Between those rows, the 1.0×10¹⁷ holes per cm³ of a net doping of 10¹⁷ have this σ/τ, in the same unit:

```
    0.000001    -0.000001     0.000000
   -0.000001     0.000026     0.000001
    0.000000     0.000001     0.000004
```

Dividing by ne²/mₑ = 0.2818, also in that unit, gives 1/m in 1/mₑ:

```
    0.00001     0.00000     0.00000
    0.00000     0.00009     0.00000
    0.00000     0.00000     0.00001
```

Its principal masses are over 30 along [0 1 0], over 30 along (0.16, −0.03, 0.99) and over 30 along (0.99, 0.03, −0.16). The conductivity mass of grains side by side is their harmonic mean, 26400 mₑ, which says only that the band is flat and its carriers are localised. The Fermi level lies 0.256 eV from the edge, inside the gap, where one parabolic band of free electrons would hold 1.25×10¹⁵ per cm³. The density-of-states mass is therefore (1.00×10¹⁷/1.25×10¹⁵)^(2/3) = 18.5 mₑ.

With four different tenths of the k-points left out of the fit, though never the two at the edges, the conductivity mass is 26410, 26530, 26400 and 26420. Its largest change, 76 mₑ, is taken as the error from the sampling.

For electrons at 300 K, BoltzTraP2 returned these densities and conductivities, with σ/τ in 10¹⁶ S/(m s):

| Fermi level into the band (eV) | Electrons per cm³ | xx | xy | xz | yy | yz | zz |
| --- | --- | --- | --- | --- | --- | --- | --- |
| −0.320 | 1.14×10¹⁶ | 0.0000 | 0.0000 | 0.0000 | 0.0001 | 0.0000 | 0.0001 |
| −0.300 | 2.47×10¹⁶ | 0.0000 | 0.0000 | 0.0000 | 0.0001 | 0.0000 | 0.0002 |
| −0.280 | 5.36×10¹⁶ | 0.0001 | 0.0000 | −0.0001 | 0.0003 | 0.0001 | 0.0005 |
| −0.260 | 1.16×10¹⁷ | 0.0002 | 0.0000 | −0.0002 | 0.0007 | 0.0002 | 0.0011 |
| −0.240 | 2.52×10¹⁷ | 0.0005 | 0.0000 | −0.0005 | 0.0015 | 0.0004 | 0.0024 |
| −0.220 | 5.46×10¹⁷ | 0.0011 | −0.0001 | −0.0011 | 0.0032 | 0.0009 | 0.0053 |
| −0.200 | 1.18×10¹⁸ | 0.0023 | −0.0002 | −0.0023 | 0.0069 | 0.0019 | 0.0115 |
| −0.180 | 2.56×10¹⁸ | 0.0050 | −0.0004 | −0.0050 | 0.0149 | 0.0042 | 0.0249 |
| −0.160 | 5.55×10¹⁸ | 0.0108 | −0.0008 | −0.0109 | 0.0322 | 0.0090 | 0.0538 |
| −0.140 | 1.20×10¹⁹ | 0.0233 | −0.0017 | −0.0235 | 0.0697 | 0.0195 | 0.1162 |
| −0.120 | 2.60×10¹⁹ | 0.0503 | −0.0036 | −0.0507 | 0.1499 | 0.0419 | 0.2501 |
| −0.100 | 5.59×10¹⁹ | 0.1080 | −0.0076 | −0.1082 | 0.3201 | 0.0896 | 0.5340 |

Between those rows, the 1.0×10¹⁷ electrons per cm³ of a net doping of 10¹⁷ have this σ/τ, in the same unit:

```
    0.000194    -0.000014    -0.000197
   -0.000014     0.000581     0.000163
   -0.000197     0.000163     0.000970
```

Dividing by ne²/mₑ = 0.2818, also in that unit, gives 1/m in 1/mₑ:

```
    0.00069    -0.00005    -0.00070
   -0.00005     0.00206     0.00058
   -0.00070     0.00058     0.00344
```

Its principal masses are over 30 along [0 1 2], over 30 along (0.13, 0.95, −0.29) and over 30 along (0.97, −0.06, 0.24). The conductivity mass of grains side by side is their harmonic mean, 484 mₑ, which says only that the band is flat and its carriers are localised. The Fermi level lies 0.264 eV from the edge, inside the gap, where one parabolic band of free electrons would hold 9.26×10¹⁴ per cm³. The density-of-states mass is therefore (1.00×10¹⁷/9.26×10¹⁴)^(2/3) = 22.7 mₑ.

With four different tenths of the k-points left out of the fit, though never the two at the edges, the conductivity mass is 489.4, 484.4, 484.4 and 484.1. Its largest change, 5.2 mₑ, is taken as the error from the sampling. BoltzTraP2's four fits and sums, for both carriers, took 16 s on 4 CPUs (AMD EPYC).

Hotter carriers reach further from the edge, where a band is no longer a parabola and other valleys begin:

| Carriers | T (K) | Lightest | Middle | Heaviest | Conductivity mass | Density-of-states mass |
| --- | --- | --- | --- | --- | --- | --- |
| holes | 300 | over 30 | over 30 | over 30 | over 30 | 18.5 |
| holes | 600 | over 30 | over 30 | over 30 | over 30 | 9.85 |
| holes | 900 | over 30 | over 30 | over 30 | over 30 | 7.19 |
| electrons | 300 | over 30 | over 30 | over 30 | over 30 | 22.7 |
| electrons | 600 | over 30 | over 30 | over 30 | over 30 | 13.4 |
| electrons | 900 | over 30 | over 30 | over 30 | over 30 | 9.83 |

### Polarons

A carrier in a polar crystal polarises the ions round it, and drags that cloud along. The coupling comes from the gap between the electronic permittivity ε∞ and the static one ε₀, which were calculated with the infrared response:

```
    3.336    -0.054     0.050
   -0.054     3.426     0.088
    0.050     0.088     3.448
```

```
   12.381    -1.408     0.478
   -1.408    13.347     1.321
    0.478     1.321    14.164
```

For long waves along x, y and z the longitudinal modes are the zeros of ε(ω), and each contributes a part of 1/ε∞ − 1/ε₀, here divided by three for the mean over the directions. The strongest are:

| Wave along | Energy (meV) | Frequency (THz) | Part of 1/ε∞ − 1/ε₀ |
| --- | --- | --- | --- |
| x | 111.0 | 26.84 | 0.0207 |
| y | 111.9 | 27.06 | 0.0206 |
| z | 112.3 | 27.15 | 0.0152 |
| z | 73.7 | 17.82 | 0.0129 |
| y | 63.7 | 15.40 | 0.0095 |
| x | 107.1 | 25.89 | 0.0083 |
| z | 106.5 | 25.76 | 0.0079 |
| y | 107.1 | 25.90 | 0.0072 |
| y | 62.9 | 15.21 | 0.0058 |
| z | 65.4 | 15.81 | 0.0049 |
| x | 63.8 | 15.43 | 0.0047 |
| x | 57.3 | 13.85 | 0.0043 |
| x | 69.7 | 16.85 | 0.0035 |
| z | 104.0 | 25.15 | 0.0034 |
| z | 57.8 | 13.99 | 0.0032 |
| x | 97.0 | 23.45 | 0.0028 |
| y | 65.2 | 15.76 | 0.0022 |
| z | 23.2 | 5.62 | 0.0022 |
| z | 76.6 | 18.53 | 0.0022 |
| x | 23.2 | 5.60 | 0.0019 |
| y | 60.9 | 14.74 | 0.0019 |
| y | 70.3 | 17.00 | 0.0017 |
| y | 109.1 | 26.39 | 0.0016 |
| y | 65.8 | 15.91 | 0.0016 |
| x | 36.2 | 8.76 | 0.0016 |
| x | 62.9 | 15.22 | 0.0015 |
| x | 46.3 | 11.19 | 0.0014 |
| y | 21.5 | 5.21 | 0.0014 |
| z | 96.5 | 23.33 | 0.0013 |
| x | 15.3 | 3.71 | 0.0013 |

All of them add up to 0.2184. They are replaced by the one phonon that a slow carrier would absorb as often, which is 58.5 meV at 300 K.

The holes and the electrons have a mass over 30, so they are localised already, and the models of a polaron and a hydrogen-like dopant don't apply to them.

### The undoped crystal

A band holds carriers as N = 2(m kT/2πħ²)^(3/2) levels at its edge would, with m the density-of-states mass above. Heat then excites nᵢ = √(N_c N_v) exp(−E_g/2kT) of each kind. The gap is 3.306 eV, as these bands have it, and is kept at its value for atoms at rest.

| T (K) | N_c (per cm³) | N_v (per cm³) | E_g/2kT | nᵢ (per cm³) | Fermi level above the valence top (eV) |
| --- | --- | --- | --- | --- | --- |
| 300 | 2.71×10²¹ | 2.00×10²¹ | 63.95 | 3.94×10⁻⁷ | 1.649 |
| 600 | 3.48×10²¹ | 2.19×10²¹ | 31.97 | 3.60×10⁷ | 1.641 |
| 900 | 4.02×10²¹ | 2.51×10²¹ | 21.32 | 1.76×10¹² | 1.635 |

### Limits

A mass's error bar is its largest change when a tenth of the k-points is left out of the fit. That covers the sampling alone, and not the functional or the model. Spin–orbit coupling is left out of S1, though heavy elements make up much of a band edge in the run that relaxed the cell, so that side's mass is uncertain. Spin–orbit coupling is left out, though it's strong in the open f shell of Ce. So the moments are of spin alone, and wherever f states carry the current these values may be off by far more than their error bars. Any open shell's filling is the one in which the run settled, and wasn't compared with others. No Boltzmann mobility is given. Moments that heat has disordered would scatter the carriers and change their bands, which this calculation leaves out. Whether the crystal can be doped is a question for its defects.
